# Phonon polaritons: KSe5Br3N4O3, polymorph S44

The nominal charges in KSe5Br3N4O3 are K +1, Se +4, Br -1, N -3 and O -2.

The modes are from r²SCAN+rVV10, and the response to a field from r²SCAN, in our DFT code. The mode at 14 cm⁻¹ (A) can't be told from zero, as the noise in the force constants is worth up to 20 cm⁻¹ there. Such modes are left out below.

Light and a polar vibration of the same frequency mix into a phonon polariton. Its wave vector is k = 2πν√ε(ν), where ε(ν) is ε∞ plus each mode's S/(ν₀² − ν²). The strengths S follow from the Born charges and the modes, and are printed in the log of the infrared spectrum.

With ε∞ of 3.990, 3.500 and 2.980 along x, y and z, and without damping, these give the following. A dash marks a negative permittivity, at which no wave travels. Only the diagonal is used, which is approximate in a crystal of this low symmetry.

| cm⁻¹ | ε xx | ε yy | ε zz | k/2π along x, y, z's fields (cm⁻¹) |
| --- | --- | --- | --- | --- |
| 40.4 | -0.73 | 1.89 | 4.72 | – 55 88 |
| 80.4 | 2.94 | 4.27 | 1.00 | 138 166 80 |
| 120.4 | 4.43 | 4.26 | 6.57 | 253 249 309 |
| 160.4 | 7.90 | -2.36 | 3.19 | 451 – 287 |
| 200.4 | 6.80 | 4.58 | 3.16 | 523 429 356 |
| 240.4 | 3.95 | 4.44 | 3.75 | 478 507 466 |
| 280.4 | 2.69 | 4.34 | 2.58 | 460 584 450 |
| 320.4 | 3.33 | 1.77 | 2.71 | 585 427 527 |
| 360.4 | 3.78 | 2.84 | 3.18 | 701 607 643 |
| 400.4 | 3.60 | 2.88 | 2.35 | 759 679 614 |
| 440.4 | 3.81 | 3.14 | 2.78 | 860 781 735 |
| 480.4 | 3.90 | 3.26 | 2.88 | 949 867 815 |
| 520.4 | 3.96 | 3.34 | 2.93 | 1036 950 891 |
| 560.4 | 4.01 | 3.39 | 2.97 | 1122 1032 965 |
| 600.4 | 4.05 | 3.44 | 3.00 | 1209 1114 1039 |
| 640.4 | 4.10 | 3.48 | 3.02 | 1297 1195 1114 |
| 680.4 | 4.15 | 3.53 | 3.06 | 1387 1279 1189 |
| 720.4 | 4.23 | 3.59 | 3.10 | 1481 1364 1267 |
| 760.4 | 4.35 | 3.67 | 3.16 | 1585 1457 1351 |
| 800.4 | 4.61 | 3.85 | 3.27 | 1718 1570 1448 |
| 840.4 | 8.89 | 6.72 | 3.70 | 2506 2178 1617 |
| 880.4 | 1.80 | 2.49 | 1.27 | 1181 1390 992 |
| 920.4 | 2.60 | 2.73 | 2.20 | 1484 1521 1366 |
| 960.4 | 3.40 | 3.12 | 2.65 | 1772 1695 1565 |
| 1000.4 | 3.60 | 3.23 | 2.76 | 1899 1799 1663 |
| 1040.4 | 3.70 | 3.29 | 2.82 | 2001 1888 1746 |
| 1080.4 | 3.76 | 3.33 | 2.85 | 2094 1971 1824 |
| 1120.4 | 3.80 | 3.36 | 2.87 | 2183 2052 1898 |
| 1160.4 | 3.82 | 3.37 | 2.89 | 2269 2132 1972 |
| 1200.4 | 3.84 | 3.39 | 2.90 | 2354 2210 2044 |
| 1240.4 | 3.86 | 3.40 | 2.91 | 2437 2287 2115 |
| 1280.4 | 3.87 | 3.41 | 2.92 | 2520 2365 2186 |
| 1320.4 | 3.89 | 3.42 | 2.92 | 2603 2441 2257 |
| 1360.4 | 3.90 | 3.43 | 2.93 | 2685 2518 2327 |
| 1400.4 | 3.90 | 3.43 | 2.93 | 2767 2594 2398 |
| 1440.4 | 3.91 | 3.44 | 2.94 | 2848 2670 2468 |
| 1480.4 | 3.92 | 3.44 | 2.94 | 2930 2746 2538 |
| 1520.4 | 3.92 | 3.44 | 2.94 | 3011 2822 2608 |
| 1560.4 | 3.93 | 3.45 | 2.94 | 3092 2898 2677 |
| 1600.4 | 3.93 | 3.45 | 2.95 | 3173 2973 2747 |
| 1640.4 | 3.93 | 3.45 | 2.95 | 3254 3049 2817 |
| 1680.4 | 3.94 | 3.46 | 2.95 | 3334 3124 2886 |
| 1720.4 | 3.94 | 3.46 | 2.95 | 3415 3200 2956 |
| 1760.4 | 3.94 | 3.46 | 2.95 | 3496 3275 3025 |
| 1800.4 | 3.95 | 3.46 | 2.96 | 3576 3351 3095 |
| 1840.4 | 3.95 | 3.47 | 2.96 | 3657 3426 3164 |
| 1880.4 | 3.95 | 3.47 | 2.96 | 3737 3501 3234 |
| 1920.4 | 3.95 | 3.47 | 2.96 | 3818 3577 3303 |
| 1960.4 | 3.95 | 3.47 | 2.96 | 3898 3652 3373 |
| 2000.4 | 3.96 | 3.47 | 2.96 | 3979 3727 3442 |
| 2040.4 | 3.96 | 3.47 | 2.96 | 4059 3802 3511 |
| 2080.4 | 3.96 | 3.47 | 2.96 | 4139 3877 3581 |
| 2120.4 | 3.96 | 3.47 | 2.96 | 4220 3953 3650 |
| 2160.4 | 3.96 | 3.48 | 2.96 | 4300 4028 3719 |
| 2200.4 | 3.96 | 3.48 | 2.96 | 4380 4103 3789 |
| 2240.4 | 3.96 | 3.48 | 2.97 | 4460 4178 3858 |
| 2280.4 | 3.96 | 3.48 | 2.97 | 4541 4253 3927 |
| 2320.4 | 3.97 | 3.48 | 2.97 | 4621 4328 3997 |
| 2360.4 | 3.97 | 3.48 | 2.97 | 4701 4403 4067 |
| 2400.4 | 3.97 | 3.48 | 2.98 | 4785 4481 4143 |
| 2440.4 | 3.97 | 3.48 | 2.96 | 4861 4553 4202 |
| 2480.4 | 3.97 | 3.48 | 2.97 | 4941 4628 4272 |
| 2520.4 | 3.97 | 3.48 | 2.97 | 5022 4703 4342 |
| 2560.4 | 3.97 | 3.48 | 2.97 | 5102 4779 4411 |
| 2600.4 | 3.97 | 3.48 | 2.97 | 5182 4854 4480 |
| 2640.4 | 3.97 | 3.48 | 2.97 | 5262 4929 4550 |
| 2680.4 | 3.97 | 3.48 | 2.97 | 5342 5004 4619 |
| 2720.4 | 3.97 | 3.49 | 2.97 | 5422 5079 4688 |
| 2760.4 | 3.97 | 3.49 | 2.97 | 5502 5154 4757 |
| 2800.4 | 3.97 | 3.49 | 2.97 | 5582 5229 4826 |
| 2840.4 | 3.97 | 3.49 | 2.97 | 5663 5304 4896 |
| 2880.4 | 3.97 | 3.49 | 2.97 | 5743 5379 4965 |
| 2920.4 | 3.98 | 3.49 | 2.97 | 5823 5454 5034 |
| 2960.4 | 3.98 | 3.49 | 2.97 | 5903 5529 5103 |
| 3000.4 | 3.98 | 3.49 | 2.97 | 5983 5604 5172 |

Where some of the whole tensor's principal values are negative and others positive the crystal is hyperbolic, and guides light on cones. These are the ranges over which the number of negative values stays the same, leaving out those narrower than 3 cm⁻¹:

| From (cm⁻¹) | To (cm⁻¹) | Signs |
| --- | --- | --- |
| 129 | 133 | one principal value negative |
| 165 | 169 | one principal value negative |
| 260 | 263 | one principal value negative |
| 267 | 272 | one principal value negative |
| 293 | 298 | one principal value negative |
| 299 | 306 | one principal value negative |
| 384 | 387 | one principal value negative |
| 843 | 846 | one principal value negative |
| 866 | 869 | one principal value negative |
| 876 | 884 | one principal value negative |
| 895 | 898 | one principal value negative |
| 901 | 904 | one principal value negative |

A flat face binds a surface polariton near where ε rises through −1, and a small sphere resonates where it rises through −2. Taking each axis as if it were isotropic, and leaving out crossings that lie within 1 cm⁻¹ of a mode with strength along that axis:

| Axis | ε = −1 (cm⁻¹) | ε = −2 (cm⁻¹) |
| --- | --- | --- |
| x | 168, 258, 293, 844, 867, 878, 902 | 167, 258, 844, 866, 877, 902 |
| y | 194, 261, 268, 302, 844, 866, 877, 897 | 194, 261, 300, 844, 877, 897 |
| z | 266, 299, 386, 868, 877, 901 | 265, 386, 867, 877 |

With a break of under 0.5 cm⁻¹ taken as none, the widest band in which ε is under −1 is 164.6–167.6 cm⁻¹ along x, 292.1–296.9 cm⁻¹ along y and 865.2–867.5 cm⁻¹ along z. Such a band can end within 1 cm⁻¹ of a mode, and so at a crossing that the table leaves out.

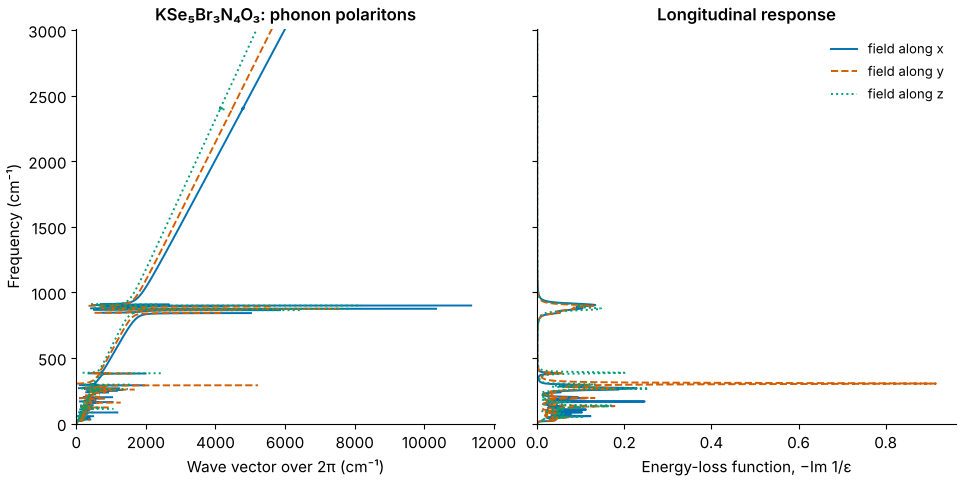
Left: the dispersion of light in polymorph S44 of KSe5Br3N4O3, without damping, for a field along each Cartesian axis. No wave travels where a curve is missing. Right: the energy-loss function with the assumed widths, which peaks at the longitudinal frequencies.

The widest ranges over which it is hyperbolic without a break, on a grid with steps of 0.50 cm⁻¹, are 293–306, 876–884 and 267–274 cm⁻¹.
